# Phonon polaritons: Nb2V6SnO21, polymorph S2389

The nominal charges in Nb2V6SnO21 are Nb +5, V +5, Sn +2 and O -2.

The modes are from r²SCAN+rVV10 with a Hubbard U of 5.39 eV on V, and the response to a field from HSE06, in our DFT code. The log of the vibrations tells of the spins and the U.

Light and a polar vibration of the same frequency mix into a phonon polariton. Its wave vector is k = 2πν√ε(ν), where ε(ν) is ε∞ plus each mode's S/(ν₀² − ν²). The strengths S follow from the Born charges and the modes, and are printed in the log of the infrared spectrum.

With ε∞ of 4.247, 4.491 and 4.368 along x, y and z, and without damping, these give the following. A dash marks a negative permittivity, at which no wave travels. Only the diagonal is used, which is approximate in a crystal of this low symmetry.

| cm⁻¹ | ε xx | ε yy | ε zz | k/2π along x, y, z's fields (cm⁻¹) |
| --- | --- | --- | --- | --- |
| 15.4 | 13.38 | 18.00 | 16.18 | 56 65 62 |
| 30.4 | 13.58 | 18.28 | 16.38 | 112 130 123 |
| 45.4 | 14.04 | 18.89 | 16.79 | 170 197 186 |
| 60.4 | 23.88 | 72.16 | 19.54 | 295 513 267 |
| 75.4 | 15.51 | 21.77 | 18.03 | 297 352 320 |
| 90.4 | 20.42 | 17.57 | 18.72 | 408 379 391 |
| 105.4 | 8.07 | -16.01 | 17.78 | 299 – 444 |
| 120.4 | 16.03 | 23.89 | 22.70 | 482 588 574 |
| 135.4 | 13.35 | 25.33 | 40.37 | 495 681 860 |
| 150.4 | 16.73 | 19.64 | 14.59 | 615 666 574 |
| 165.4 | 37.02 | 55.73 | 31.73 | 1006 1235 932 |
| 180.4 | 29.67 | 25.58 | 44.70 | 983 912 1206 |
| 195.4 | 2.50 | -19.41 | -29.51 | 309 – – |
| 210.4 | 1.00 | 9.76 | 7.69 | 210 657 584 |
| 225.4 | 5.17 | 21.69 | 18.04 | 512 1050 957 |
| 240.4 | 17.97 | 110.98 | 12.43 | 1019 2533 848 |
| 255.4 | -5.00 | -207.77 | 8.24 | – – 733 |
| 270.4 | 1730.77 | 1888.21 | 256.63 | 11249 11750 4332 |
| 285.4 | 5.15 | -6.18 | 13.59 | 647 – 1052 |
| 300.4 | 3.92 | -16.79 | -34.89 | 594 – – |
| 315.4 | 9.42 | 1.87 | 0.40 | 968 432 200 |
| 330.4 | 8.24 | 1.03 | -23.73 | 949 335 – |
| 345.4 | 13.64 | 7.26 | -0.15 | 1275 931 – |
| 360.4 | 19.54 | 11.72 | 9.57 | 1593 1234 1115 |
| 375.4 | -0.06 | 8.57 | -3.28 | – 1099 – |
| 390.4 | 1.29 | 8.13 | 35.70 | 443 1113 2333 |
| 405.4 | 2.90 | -51.40 | -14.42 | 691 – – |
| 420.4 | 3.22 | -10.48 | 14.13 | 754 – 1580 |
| 435.4 | -16.85 | 10.10 | -12.76 | – 1384 – |
| 450.4 | 1.62 | -2.60 | 5.58 | 573 – 1064 |
| 465.4 | 4.29 | 2.72 | 1.34 | 963 768 539 |
| 480.4 | 80.31 | 84.37 | 10.69 | 4305 4413 1571 |
| 495.4 | 6.75 | 5.69 | 8.15 | 1287 1182 1415 |
| 510.4 | 75.58 | 31.77 | 14.04 | 4437 2877 1913 |
| 525.4 | 3.98 | 7.02 | 7.34 | 1048 1392 1423 |
| 540.4 | 5.69 | 8.58 | 8.53 | 1289 1583 1578 |
| 555.4 | 6.67 | 9.99 | 9.76 | 1435 1756 1735 |
| 570.4 | 7.49 | 11.52 | 11.18 | 1561 1936 1907 |
| 585.4 | 8.31 | 13.39 | 13.02 | 1688 2142 2112 |
| 600.4 | 9.25 | 15.95 | 15.69 | 1826 2398 2378 |
| 615.4 | 10.45 | 20.01 | 20.28 | 1990 2753 2771 |
| 630.4 | 12.34 | 28.54 | 31.38 | 2214 3368 3531 |
| 645.4 | 22.86 | 280.51 | 561.47 | 3086 10809 15293 |
| 660.4 | -46.84 | -218.52 | -221.06 | – – – |
| 675.4 | 11.95 | -54.61 | -37.96 | 2334 – – |
| 690.4 | -33.31 | -54.42 | -12.08 | – – – |
| 705.4 | 3.29 | -11.01 | -5.63 | 1279 – – |
| 720.4 | 9.90 | -1.27 | -0.04 | 2266 – – |
| 735.4 | 5.64 | 0.42 | 3.08 | 1747 477 1290 |
| 750.4 | 19.23 | 7.71 | 7.78 | 3290 2083 2093 |
| 765.4 | 549.38 | 35.53 | 76.98 | 17940 4562 6715 |
| 780.4 | 10.72 | 21.35 | 20.65 | 2555 3606 3547 |
| 795.4 | 0.85 | -40.47 | -8.18 | 735 – – |
| 810.4 | 22.25 | -14.78 | -1.67 | 3823 – – |
| 825.4 | -38.10 | -13.54 | -54.06 | – – – |
| 840.4 | 20.43 | -5.05 | 29.48 | 3799 – 4563 |
| 855.4 | -217.60 | -27.77 | -78.67 | – – – |
| 870.4 | -11.84 | 1.19 | -8.23 | – 950 – |
| 885.4 | 5.63 | 20.51 | -5.65 | 2100 4010 – |
| 900.4 | -11.36 | -11.16 | -3.47 | – – – |
| 915.4 | -6.34 | -4.64 | -1.76 | – – – |
| 930.4 | -7.92 | -22.97 | -4.93 | – – – |
| 945.4 | -3.22 | -2.38 | -0.03 | – – – |
| 960.4 | -2.19 | -1.06 | -2.30 | – – – |
| 975.4 | -2.16 | -12.29 | -3.57 | – – – |
| 990.4 | -1.06 | -2.84 | -0.71 | – – – |
| 1005.4 | -1.56 | -1.71 | -0.90 | – – – |
| 1020.4 | -0.60 | -0.69 | 0.01 | – – 116 |
| 1035.4 | 0.00 | -0.19 | 0.38 | 36 – 635 |
| 1050.4 | 0.32 | 0.17 | 0.65 | 597 429 846 |
| 1065.4 | 0.59 | 0.45 | 0.88 | 818 718 999 |
| 1080.4 | 0.82 | 0.70 | 1.08 | 978 903 1122 |
| 1095.4 | 1.02 | 0.91 | 1.26 | 1107 1046 1227 |
| 1110.4 | 1.20 | 1.10 | 1.41 | 1217 1165 1320 |
| 1125.4 | 1.36 | 1.27 | 1.56 | 1314 1269 1404 |
| 1140.4 | 1.51 | 1.42 | 1.69 | 1401 1361 1482 |
| 1155.4 | 1.64 | 1.56 | 1.81 | 1480 1445 1553 |
| 1170.4 | 1.76 | 1.69 | 1.92 | 1554 1522 1620 |
| 1185.4 | 1.88 | 1.81 | 2.02 | 1623 1594 1684 |
| 1200.4 | 1.98 | 1.92 | 2.11 | 1688 1662 1744 |
| 1215.4 | 2.07 | 2.02 | 2.20 | 1750 1727 1802 |
| 1230.4 | 2.16 | 2.11 | 2.28 | 1809 1789 1858 |
| 1245.4 | 2.24 | 2.20 | 2.36 | 1865 1848 1912 |
| 1260.4 | 2.32 | 2.28 | 2.43 | 1920 1904 1964 |
| 1275.4 | 2.39 | 2.36 | 2.50 | 1972 1959 2015 |
| 1290.4 | 2.46 | 2.43 | 2.56 | 2023 2013 2064 |

Where some of the whole tensor's principal values are negative and others positive the crystal is hyperbolic, and guides light on cones. These are the ranges over which the number of negative values stays the same, leaving out those narrower than 3 cm⁻¹:

| From (cm⁻¹) | To (cm⁻¹) | Signs |
| --- | --- | --- |
| 195 | 198 | one principal value negative |
| 200 | 208 | one principal value negative |
| 210 | 213 | one principal value negative |
| 217 | 221 | one principal value negative |
| 222 | 225 | one principal value negative |
| 226 | 232 | one principal value negative |
| 258 | 261 | one principal value negative |
| 264 | 267 | one principal value negative |
| 271 | 275 | one principal value negative |
| 285 | 288 | one principal value negative |
| 290 | 293 | one principal value negative |
| 297 | 305 | one principal value negative |
| 330 | 335 | one principal value negative |
| 337 | 340 | one principal value negative |
| 343 | 346 | one principal value negative |
| 364 | 367 | one principal value negative |
| 374 | 378 | one principal value negative |
| 398 | 401 | one principal value negative |
| 405 | 411 | two negative |
| 413 | 416 | one principal value negative |
| 420 | 425 | one principal value negative |
| 436 | 439 | two negative |
| 440 | 443 | one principal value negative |
| 443 | 446 | two negative |
| 452 | 458 | one principal value negative |
| 512 | 520 | one principal value negative |
| 646 | 659 | one principal value negative |
| 659 | 668 | two negative |
| 676 | 688 | one principal value negative |
| 688 | 700 | two negative |
| 701 | 710 | two negative |
| 711 | 727 | one principal value negative |
| 729 | 733 | one principal value negative |
| 735 | 742 | one principal value negative |
| 742 | 749 | one principal value negative |
| 773 | 779 | one principal value negative |
| 786 | 790 | one principal value negative |
| 790 | 801 | two negative |
| 801 | 807 | one principal value negative |
| 807 | 811 | two negative |
| 811 | 816 | one principal value negative |
| 817 | 820 | one principal value negative |
| 820 | 823 | two negative |
| 825 | 835 | two negative |
| 836 | 841 | two negative |
| 843 | 855 | two negative |
| 855 | 865 | all three negative |
| 865 | 880 | two negative |
| 882 | 889 | two negative |
| 890 | 925 | all three negative |
| 930 | 933 | two negative |
| 934 | 945 | all three negative |
| 949 | 953 | all three negative |
| 955 | 965 | all three negative |
| 965 | 971 | two negative |
| 980 | 983 | all three negative |
| 984 | 988 | all three negative |
| 988 | 995 | all three negative |
| 996 | 999 | two negative |
| 1004 | 1008 | all three negative |
| 1009 | 1014 | all three negative |
| 1020 | 1035 | two negative |
| 1035 | 1043 | one principal value negative |

A flat face binds a surface polariton near where ε rises through −1, and a small sphere resonates where it rises through −2. Taking each axis as if it were isotropic, and leaving out crossings that lie within 1 cm⁻¹ of a mode with strength along that axis:

| Axis | ε = −1 (cm⁻¹) | ε = −2 (cm⁻¹) |
| --- | --- | --- |
| x | 103, 186, 202, 223, 259, 265, 280, 291, 300, 307, 322, 337, 357, 367, 372, 375, 390, 403, 515, 664, 698, 702, 770, 776, 795, 833, 837, 847, 883, 991, 1007 | 186, 202, 220, 223, 259, 265, 279, 291, 300, 307, 321, 337, 356, 367, 375, 390, 403, 442, 515, 664, 697, 770, 776, 794, 833, 837, 847, 881, 883, 963 |
| y | 144, 169, 223, 228, 256, 260, 266, 287, 302, 307, 314, 319, 390, 395, 413, 423, 429, 438, 447, 461, 491, 648, 666, 683, 721, 732, 774, 805, 818, 849, 865, 926, 953, 961, 977, 1003, 1012 | 144, 223, 228, 256, 260, 266, 286, 302, 307, 319, 322, 389, 395, 410, 413, 422, 438, 447, 491, 648, 666, 682, 719, 731, 774, 805, 816, 818, 848, 863, 925, 957, 977, 994 |
| z | 203, 231, 248, 279, 291, 295, 315, 324, 345, 376, 399, 410, 423, 439, 453, 651, 669, 699, 717, 788, 799, 811, 832, 837, 921, 944, 953, 967, 982, 987, 1000, 1005 | 202, 231, 248, 279, 291, 295, 304, 315, 324, 337, 345, 376, 399, 409, 423, 438, 651, 669, 699, 713, 788, 798, 810, 832, 837, 913, 941, 952, 962, 977 |

With a break of under 0.5 cm⁻¹ taken as none, the widest band in which ε is under −1 is 889.5–971.4 cm⁻¹ along x, 889.5–926.4 cm⁻¹ along y and 881.6–920.8 cm⁻¹ along z. Such a band can end within 1 cm⁻¹ of a mode, and so at a crossing that the table leaves out.

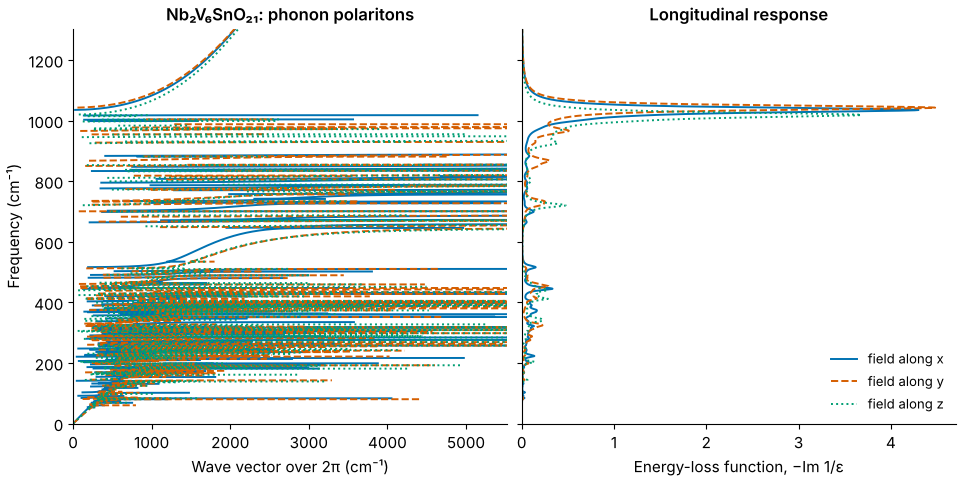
Left: the dispersion of light in polymorph S2389 of Nb2V6SnO21, without damping, for a field along each Cartesian axis. No wave travels where a curve is missing. Right: the energy-loss function with the assumed widths, which peaks at the longitudinal frequencies.

The widest ranges over which it is hyperbolic without a break, on a grid with steps of 0.22 cm⁻¹, are 646–749, 786–816 and 297–326 cm⁻¹.
